# Inelastic neutron scattering: Na8Li7Ga7Cu8Br30, polymorph F1-3

The nominal charges in Na8Li7Ga7Cu8Br30 are Na +1, Li +1, Ga +1, Cu +1 and Br -1.

The phonons here are calculated in the learned interatomic potential that was used for the structure search.

A neutron that creates a phonon loses that phonon's energy, so the scattering at each momentum transfer Q maps the spectrum. For one mode of angular frequency ω and eigenvector e, the strength is |Σ b·exp(−Q·U·Q/2)·(Q·e)/√m|²·(n + 1)·ħ/(2ω). Σ runs over the primitive cell's N atoms, b is the natural element's coherent scattering length in pymatgen's table, U the atom's mean square displacement, m its mass and n the mode's occupation. The dynamical matrix is taken at Q with the atoms' positions in its phases, so e already holds the phase factor through which the atoms interfere. S(Q, E) is the sum of the strengths in an energy bin, averaged over the directions of Q, and divided by N and by the bin's width. Modes under 0.1 THz are left out.

## Polymorph F1-3

The phonons are the learned potential's, from a supercell of 1680 atoms. In each of 40 shells of Q, 0.25 1/Å thick, 100 vectors were drawn at random. The table gives S(Q, E) in thousandths of fm² per meV and atom, averaged over ranges of Q in 1/Å. Empty rows are skipped. Below the optical modes the scattering comes from few of the vectors, and is the least sure. Warming fills the low modes, but its thermal factor also weakens every one-phonon line, so the warm spectrum can lie under the cold one at high energies.

| Energy (meV) | 20 K, Q 0 to 2 | 20 K, Q 2 to 4 | 20 K, Q 4 to 6 | 20 K, Q 6 to 8 | 20 K, Q 8 to 10 | 300 K, Q 2 to 10 |
| --- | --- | --- | --- | --- | --- | --- |
| 0.0 to 1.1 | 0.6 | 10.8 | 49.3 | 37.1 | 94.3 | 170.3 |
| 1.1 to 2.1 | 3.7 | 48.8 | 83.6 | 152.4 | 301.0 | 398.7 |
| 2.1 to 3.2 | 9.0 | 109.9 | 279.5 | 456.7 | 679.0 | 721.3 |
| 3.2 to 4.3 | 11.9 | 139.7 | 330.4 | 573.4 | 838.9 | 772.1 |
| 4.3 to 5.4 | 13.9 | 157.5 | 373.3 | 642.1 | 940.9 | 732.1 |
| 5.4 to 6.4 | 14.2 | 146.5 | 357.6 | 606.7 | 883.7 | 614.8 |
| 6.4 to 7.5 | 11.1 | 108.9 | 263.5 | 454.8 | 661.3 | 436.7 |
| 7.5 to 8.6 | 10.3 | 89.7 | 226.1 | 393.1 | 577.5 | 349.2 |
| 8.6 to 9.7 | 9.7 | 78.0 | 192.5 | 348.9 | 503.9 | 281.4 |
| 9.7 to 10.7 | 8.3 | 60.9 | 155.8 | 279.5 | 399.0 | 209.0 |
| 10.7 to 11.8 | 6.5 | 46.2 | 118.7 | 208.3 | 301.2 | 147.6 |
| 11.8 to 12.9 | 6.1 | 38.7 | 102.4 | 181.6 | 261.3 | 118.3 |
| 12.9 to 14.0 | 5.5 | 34.0 | 90.4 | 158.8 | 222.9 | 94.7 |
| 14.0 to 15.0 | 3.8 | 22.6 | 58.9 | 104.1 | 152.1 | 59.6 |
| 15.0 to 16.1 | 4.3 | 21.6 | 56.8 | 99.4 | 146.6 | 55.2 |
| 16.1 to 17.2 | 4.9 | 24.9 | 63.1 | 113.6 | 161.5 | 57.9 |
| 17.2 to 18.2 | 5.1 | 25.5 | 63.9 | 113.4 | 155.3 | 55.9 |
| 18.2 to 19.3 | 3.8 | 19.4 | 48.6 | 84.4 | 122.9 | 40.4 |
| 19.3 to 20.4 | 3.7 | 17.6 | 45.4 | 80.8 | 113.2 | 35.9 |
| 20.4 to 21.5 | 2.2 | 10.9 | 26.5 | 44.9 | 62.0 | 21.1 |
| 21.5 to 22.5 | 2.9 | 12.3 | 32.8 | 59.0 | 83.5 | 26.0 |
| 22.5 to 23.6 | 1.1 | 6.1 | 14.9 | 25.0 | 34.4 | 10.8 |
| 23.6 to 24.7 | 1.9 | 9.6 | 24.3 | 40.9 | 55.9 | 17.1 |
| 24.7 to 25.8 | 1.8 | 9.4 | 22.7 | 40.0 | 52.1 | 15.5 |
| 25.8 to 26.8 | 1.3 | 5.6 | 15.1 | 26.3 | 33.8 | 8.4 |
| 26.8 to 27.9 | 0.7 | 4.1 | 10.2 | 16.3 | 22.1 | 6.2 |
| 27.9 to 29.0 | 0.4 | 2.5 | 5.8 | 8.9 | 11.4 | 3.0 |
| 29.0 to 30.0 | 0.8 | 4.2 | 11.0 | 17.7 | 23.0 | 5.4 |
| 30.0 to 31.1 | 0.8 | 3.6 | 9.6 | 15.4 | 20.1 | 5.3 |
| 31.1 to 32.2 | 0.7 | 3.1 | 8.7 | 15.5 | 20.5 | 5.6 |
| 32.2 to 33.3 | 0.3 | 2.5 | 5.8 | 9.0 | 10.7 | 3.0 |
| 33.3 to 34.3 | 0.7 | 2.1 | 7.0 | 12.4 | 18.2 | 4.7 |
| 34.3 to 35.4 | 0.4 | 2.7 | 6.4 | 9.4 | 10.7 | 2.9 |
| 35.4 to 36.5 | 0.2 | 1.3 | 2.6 | 3.8 | 4.6 | 1.3 |
| 37.6 to 38.6 | 0.2 | 1.2 | 2.9 | 4.1 | 5.1 | 1.4 |
| 38.6 to 39.7 | 0.1 | 1.2 | 2.7 | 3.8 | 4.4 | 1.3 |
| 39.7 to 40.8 | 0.3 | 2.0 | 4.7 | 7.0 | 8.6 | 2.3 |
| 40.8 to 41.9 | 0.0 | 0.4 | 0.9 | 1.2 | 1.5 | 0.4 |

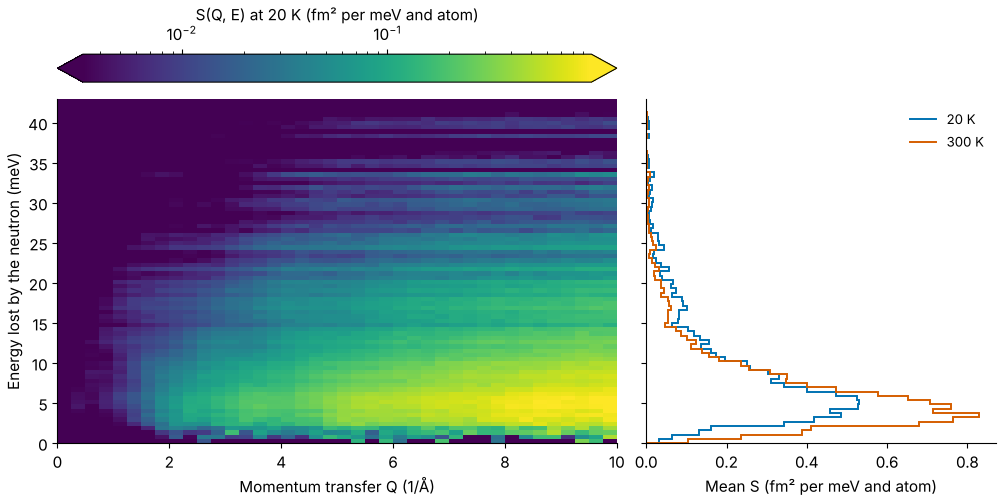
The coherent one-phonon scattering by a powder of F1-3 at 20 K (left, on a logarithmic scale), and its mean over Q from 2 to 10 1/Å at two temperatures (right). The speckle comes from sampling 100 vectors in each shell of Q.

These are the peaks of the mean spectrum at 20 K. A peak is a bin, 0.54 meV wide, that stands over three combined standard errors above the dip between it and any higher one. The search starts after the first bin that lies wholly above 0.1 THz, and at most the ten highest are listed.

| Energy (meV) | THz | S (fm² per meV and atom) | Standard error of S over ten batches of directions |
| --- | --- | --- | --- |
| 3.5 | 0.84 | 0.4842 | ±0.0052 |
| 5.1 | 1.23 | 0.5302 | ±0.0063 |
| 8.3 | 2.01 | 0.3317 | ±0.0030 |
| 12.6 | 3.05 | 0.1556 | ±0.0012 |
| 16.9 | 4.09 | 0.1005 | ±0.0009 |
| 19.0 | 4.61 | 0.0743 | ±0.0006 |
| 20.1 | 4.87 | 0.0666 | ±0.0007 |
| 21.7 | 5.25 | 0.0570 | ±0.0004 |
| 24.4 | 5.90 | 0.0453 | ±0.0006 |
| 33.5 | 8.11 | 0.0198 | ±0.0003 |

## Limits

As a test, six supercells were drawn from the harmonic phonons' own distribution of displacements, with zero-point motion. This is the rms force that the harmonic constants miss in them, as a share of the whole, at the first of 100, 300 and 600 K where it passes 40%. The test's supercell is smaller than the phonons', and has harmonic constants of its own. A large share need not shift an element's mean frequency much.

| T (K) | All atoms of F1-3 | Li | Na | Cu | Ga | Br |
| --- | --- | --- | --- | --- | --- | --- |
| 100 | 35% | 43% | 26% | 42% | 27% | 33% |
| 300 | 62% | 78% | 46% | 68% | 50% | 60% |

The bars cover the sampling alone. Incoherent scattering, absorption, scattering by several phonons and the modes' widths are left out, as is which Q and E an instrument can reach. For these phonons DFT's structure of F1-3 was relaxed afresh in the learned potential, which changed it by 1.2% in volume and up to 0.68 Å in an atom's place. The phonons are those of the result, which can differ from the search's structure too. In F1-3 62% of the rms force at 300 K isn't harmonic, so its values at that temperature and above are rough. For Li in F1-3 43% of the rms force isn't harmonic at 100 K, so that element's motion is rough from there. No separate long-range electric term is added to the phonons, so the splitting of longitudinal from transverse optical modes is missing at Γ and rough near it.
